# The orderings of CsRbTlCoCl6 on framework F1

The nominal charges in CsRbTlCoCl6 are Cs +1, Rb +1, Tl +1, Co +3 and Cl -1. This lists ways in which its elements can be arranged on one framework, each relaxed, atoms and cell together. These energies come from a learned interatomic potential, not from DFT, and are for static structures at zero pressure.

Framework F1 was taken from state S1. In its cell of 40 atoms, Rb, Cs and Tl share sites, which gives 34650 arrangements. With the shared sites taken as alike it has space group P-1, and 2 symmetry operations map the cell on itself. 2213 distinct ones were relaxed. A lattice cluster expansion proposed most of them, by importance sampling, but every energy is the potential's own. In 12 the atoms left the framework as they relaxed.

The mean cell, in Å and degrees: a 10.736, b 11.503, c 12.195, α 115.5, β 103.5, γ 104.8
Its other atoms, in fractional coordinates:
Co 0.703 0.255 0.577
Co 0.795 0.745 0.922
Co 0.206 0.254 0.075
Co 0.294 0.748 0.423
Cl 0.735 0.692 0.710
Cl 0.619 0.595 0.925
Cl 0.778 0.951 0.994
Cl 0.759 0.308 0.786
Cl 0.914 0.901 0.222
Cl 0.377 0.413 0.072
Cl 0.730 0.050 0.505
Cl 0.990 0.709 0.954
Cl 0.582 0.093 0.272
Cl 0.812 0.712 0.399
Cl 0.009 0.286 0.041
Cl 0.182 0.284 0.597
Cl 0.238 0.689 0.213
Cl 0.122 0.599 0.431
Cl 0.271 0.950 0.494
Cl 0.261 0.309 0.290
Cl 0.411 0.906 0.732
Cl 0.875 0.405 0.572
Cl 0.256 0.060 0.011
Cl 0.488 0.718 0.463
Cl 0.083 0.091 0.775
Cl 0.323 0.721 0.911
Cl 0.509 0.284 0.541
Cl 0.677 0.277 0.089
The shared sites:
1 0.246 0.999 0.245
2 0.939 0.243 0.291
3 0.068 0.769 0.718
4 0.752 0.004 0.753
5 0.566 0.758 0.203
6 0.392 0.569 0.644
7 0.602 0.430 0.351
8 0.431 0.238 0.799
9 0.890 0.569 0.143
10 0.106 0.427 0.857
11 0.998 0.996 0.498
12 0.513 0.993 0.002

Each line gives the elements on the shared sites in that order, the space group before relaxing if it isn't P1, the number of arrangements that symmetry makes the same as this one, the relaxed volume in Å³/atom, and the energy in meV per atom above the lowest state of CsRbTlCoCl6 that the search found. These are the 100 lowest of the 2213, in no order.

Rb Rb Cs Rb Tl Cs Cs Rb Cs Tl Tl Tl, ×2, 29.41, +0.9
Rb Cs Rb Tl Cs Cs Tl Rb Cs Rb Tl Tl, ×2, 29.53, +1.3
Rb Tl Rb Rb Cs Tl Cs Rb Cs Cs Tl Tl, ×2, 29.36, +1.2
Rb Rb Cs Rb Tl Tl Cs Cs Cs Rb Tl Tl, ×2, 29.48, +1.3
Rb Cs Tl Rb Cs Rb Cs Rb Tl Cs Tl Tl, ×2, 29.50, +1.3
Rb Cs Rb Rb Rb Cs Cs Tl Cs Tl Tl Tl, ×2, 29.39, +1.3
Rb Cs Rb Rb Cs Tl Tl Rb Cs Cs Tl Tl, ×2, 29.62, +0.2
Rb Rb Rb Rb Cs Cs Cs Tl Cs Tl Tl Tl, ×2, 29.45, +1.0
Tl Tl Rb Rb Rb Cs Cs Rb Cs Cs Tl Tl, ×2, 29.28, +0.5
Rb Tl Cs Rb Rb Cs Cs Rb Cs Tl Tl Tl, ×2, 29.42, +0.8
Cs Rb Rb Rb Rb Cs Cs Cs Tl Tl Tl Tl, ×2, 29.59, +0.9
Tl Rb Rb Tl Cs Cs Cs Rb Rb Cs Tl Tl, ×2, 29.41, +1.3
Tl Rb Cs Tl Rb Rb Cs Rb Cs Cs Tl Tl, ×2, 29.40, +1.3
Tl Rb Cs Rb Rb Cs Cs Cs Rb Tl Tl Tl, ×2, 29.52, +1.1
Tl Rb Cs Rb Rb Cs Tl Rb Cs Cs Tl Tl, ×2, 29.45, +0.8
Rb Rb Cs Rb Rb Cs Cs Tl Tl Cs Tl Tl, ×2, 29.37, +1.1
Rb Rb Cs Rb Tl Tl Cs Rb Cs Cs Tl Tl, ×2, 29.41, +0.3
Tl Rb Tl Rb Cs Cs Cs Rb Rb Cs Tl Tl, ×2, 29.37, +1.3
Rb Cs Rb Rb Cs Cs Tl Rb Tl Cs Tl Tl, ×2, 29.58, +0.8
Rb Cs Cs Rb Rb Tl Tl Rb Cs Cs Tl Tl, P-1, ×1, 29.66, 0.0
Rb Cs Rb Tl Cs Rb Cs Rb Tl Cs Tl Tl, ×2, 29.53, +1.3
Rb Rb Cs Rb Rb Cs Cs Tl Cs Tl Tl Tl, ×2, 29.45, +1.2
Rb Cs Rb Rb Rb Cs Cs Cs Tl Tl Tl Tl, ×2, 29.64, +0.5
Cs Cs Rb Rb Rb Tl Tl Rb Cs Cs Tl Tl, ×2, 29.61, +1.2
Tl Rb Tl Rb Rb Cs Cs Rb Cs Cs Tl Tl, ×2, 29.29, +0.5
Tl Rb Rb Rb Rb Tl Cs Cs Cs Cs Tl Tl, ×2, 29.46, +0.8
Rb Rb Rb Rb Cs Cs Cs Cs Tl Tl Tl Tl, P-1, ×1, 29.69, 0.0
Tl Cs Tl Rb Rb Cs Rb Rb Cs Cs Tl Tl, ×2, 29.37, +1.3
Tl Rb Rb Rb Cs Rb Cs Tl Cs Cs Tl Tl, ×2, 29.35, +1.4
Rb Cs Rb Tl Rb Cs Cs Rb Tl Cs Tl Tl, ×2, 29.44, +0.8
Tl Tl Cs Rb Rb Rb Cs Rb Cs Cs Tl Tl, ×2, 29.38, +1.3
Rb Rb Tl Rb Cs Tl Cs Rb Cs Cs Tl Tl, ×2, 29.40, +1.4
Rb Rb Rb Rb Tl Cs Tl Cs Cs Cs Tl Tl, ×2, 29.40, +0.9
Rb Cs Tl Rb Rb Tl Cs Rb Cs Cs Tl Tl, ×2, 29.44, +1.0
Rb Cs Rb Cs Rb Tl Cs Rb Tl Cs Tl Tl, ×2, 29.62, +1.3
Rb Cs Rb Rb Cs Cs Tl Tl Cs Rb Tl Tl, ×2, 29.48, +1.3
Rb Rb Cs Tl Rb Tl Cs Rb Cs Cs Tl Tl, ×2, 29.44, +0.2
Rb Rb Cs Rb Rb Tl Cs Cs Tl Cs Tl Tl, ×2, 29.64, +0.3
Tl Cs Rb Rb Cs Cs Cs Rb Tl Rb Tl Tl, ×2, 29.52, +1.1
Rb Cs Tl Rb Rb Cs Cs Rb Cs Tl Tl Tl, ×2, 29.39, +0.9
Rb Rb Cs Rb Rb Cs Cs Cs Tl Tl Tl Tl, ×2, 29.62, +0.1
Tl Rb Rb Tl Rb Cs Cs Rb Cs Cs Tl Tl, P-1, ×1, 29.31, +0.4
Rb Rb Cs Tl Rb Cs Cs Rb Cs Tl Tl Tl, ×2, 29.46, +0.8
Tl Rb Rb Rb Rb Cs Cs Cs Tl Cs Tl Tl, ×2, 29.46, +0.8
Rb Cs Rb Rb Rb Tl Cs Cs Tl Cs Tl Tl, ×2, 29.66, +1.0
Rb Rb Tl Rb Cs Cs Cs Rb Tl Cs Tl Tl, ×2, 29.40, +0.4
Rb Rb Rb Rb Cs Tl Cs Cs Tl Cs Tl Tl, ×2, 29.67, +0.7
Tl Rb Rb Rb Rb Cs Cs Cs Cs Tl Tl Tl, ×2, 29.45, +0.2
Rb Rb Cs Tl Rb Cs Cs Rb Tl Cs Tl Tl, ×2, 29.41, +0.9
Rb Rb Rb Tl Cs Tl Cs Rb Cs Cs Tl Tl, ×2, 29.42, +1.0
Rb Rb Cs Rb Tl Cs Cs Cs Rb Tl Tl Tl, ×2, 29.48, +1.3
Rb Rb Tl Rb Rb Cs Cs Cs Tl Cs Tl Tl, ×2, 29.40, +0.9
Rb Rb Cs Rb Tl Cs Tl Rb Cs Cs Tl Tl, ×2, 29.42, +0.8
Rb Rb Cs Tl Tl Rb Cs Rb Cs Cs Tl Tl, ×2, 29.37, +1.3
Rb Rb Rb Tl Cs Cs Cs Tl Rb Cs Tl Tl, ×2, 29.38, +1.3
Cs Rb Rb Rb Rb Cs Tl Cs Cs Tl Tl Tl, ×2, 29.57, +1.0
Rb Rb Rb Tl Rb Tl Cs Cs Cs Cs Tl Tl, ×2, 29.46, +0.8
Rb Cs Cs Rb Rb Cs Cs Rb Tl Tl Tl Tl, P-1, ×1, 29.63, +1.2
Rb Rb Rb Rb Tl Cs Cs Tl Cs Cs Tl Tl, P-1, ×1, 29.26, +0.7
Rb Rb Rb Cs Rb Cs Cs Cs Tl Tl Tl Tl, ×2, 29.59, +1.3
Rb Rb Tl Rb Rb Cs Cs Cs Cs Tl Tl Tl, ×2, 29.42, +0.3
Rb Rb Cs Tl Rb Cs Rb Cs Cs Tl Tl Tl, ×2, 29.55, +1.1
Rb Tl Cs Rb Rb Cs Cs Cs Rb Tl Tl Tl, ×2, 29.49, +1.0
Tl Rb Cs Rb Rb Tl Cs Rb Cs Cs Tl Tl, ×2, 29.44, +0.2
Rb Cs Cs Rb Rb Tl Cs Rb Tl Cs Tl Tl, ×2, 29.64, +0.8
Rb Rb Tl Rb Rb Tl Cs Cs Cs Cs Tl Tl, ×2, 29.46, +1.2
Rb Cs Rb Rb Tl Cs Tl Rb Cs Cs Tl Tl, ×2, 29.42, +0.3
Rb Rb Cs Tl Rb Tl Rb Cs Cs Cs Tl Tl, ×2, 29.53, +1.1
Rb Rb Cs Rb Cs Tl Cs Rb Tl Cs Tl Tl, ×2, 29.63, +0.1
Rb Rb Rb Tl Rb Cs Cs Cs Tl Cs Tl Tl, ×2, 29.45, +0.7
Rb Cs Rb Tl Cs Rb Tl Rb Cs Cs Tl Tl, ×2, 29.52, +1.1
Rb Tl Cs Rb Rb Tl Cs Cs Rb Cs Tl Tl, ×2, 29.50, +1.3
Tl Rb Cs Rb Rb Cs Cs Rb Tl Cs Tl Tl, ×2, 29.42, +1.0
Tl Rb Rb Rb Cs Tl Cs Rb Cs Cs Tl Tl, ×2, 29.41, +0.9
Cs Rb Rb Rb Rb Tl Tl Cs Cs Cs Tl Tl, ×2, 29.57, +1.3
Rb Rb Rb Tl Rb Cs Cs Cs Cs Tl Tl Tl, ×2, 29.44, +0.2
Rb Rb Cs Rb Rb Cs Tl Tl Cs Cs Tl Tl, ×2, 29.41, +0.9
Rb Rb Rb Tl Tl Cs Cs Rb Cs Cs Tl Tl, ×2, 29.29, +0.5
Cs Rb Cs Rb Rb Cs Cs Rb Tl Tl Tl Tl, ×2, 29.56, +1.3
Tl Cs Rb Rb Cs Cs Tl Rb Cs Rb Tl Tl, ×2, 29.54, +1.2
Rb Rb Rb Rb Tl Cs Cs Cs Cs Tl Tl Tl, ×2, 29.41, +0.4
Rb Rb Tl Rb Rb Cs Cs Tl Cs Cs Tl Tl, ×2, 29.25, +0.7
Rb Tl Rb Rb Rb Cs Cs Cs Tl Cs Tl Tl, ×2, 29.43, +0.8
Rb Tl Cs Rb Rb Tl Rb Cs Cs Cs Tl Tl, ×2, 29.49, +1.3
Rb Rb Rb Rb Tl Tl Cs Cs Cs Cs Tl Tl, ×2, 29.40, +0.8
Rb Cs Rb Rb Rb Tl Tl Cs Cs Cs Tl Tl, ×2, 29.66, +0.5
Rb Rb Rb Rb Cs Tl Tl Cs Cs Cs Tl Tl, P-1, ×1, 29.64, +1.2
Rb Rb Tl Rb Tl Cs Cs Rb Cs Cs Tl Tl, ×2, 29.26, +0.7
Rb Rb Cs Tl Rb Cs Tl Rb Cs Cs Tl Tl, ×2, 29.45, +0.7
Rb Cs Tl Rb Rb Cs Tl Rb Cs Cs Tl Tl, ×2, 29.40, +0.4
Rb Tl Tl Rb Rb Cs Cs Rb Cs Cs Tl Tl, P-1, ×1, 29.26, +0.7
Rb Cs Rb Tl Rb Cs Rb Tl Cs Cs Tl Tl, ×2, 29.38, +1.3
Rb Rb Rb Cs Cs Cs Tl Rb Cs Tl Tl Tl, ×2, 29.62, +1.3
Rb Rb Cs Rb Tl Cs Rb Cs Cs Tl Tl Tl, ×2, 29.50, +1.3
Rb Rb Rb Tl Rb Cs Cs Tl Cs Cs Tl Tl, ×2, 29.28, +0.5
Rb Tl Rb Rb Rb Tl Cs Cs Cs Cs Tl Tl, ×2, 29.41, +0.9
Rb Rb Cs Rb Rb Cs Tl Cs Cs Tl Tl Tl, ×2, 29.61, +0.3
Rb Cs Rb Rb Cs Rb Tl Tl Cs Cs Tl Tl, ×2, 29.49, +1.0
Cs Rb Cs Rb Rb Tl Cs Rb Tl Cs Tl Tl, ×2, 29.56, +1.0
Rb Rb Rb Tl Tl Cs Cs Cs Cs Rb Tl Tl, ×2, 29.37, +1.3

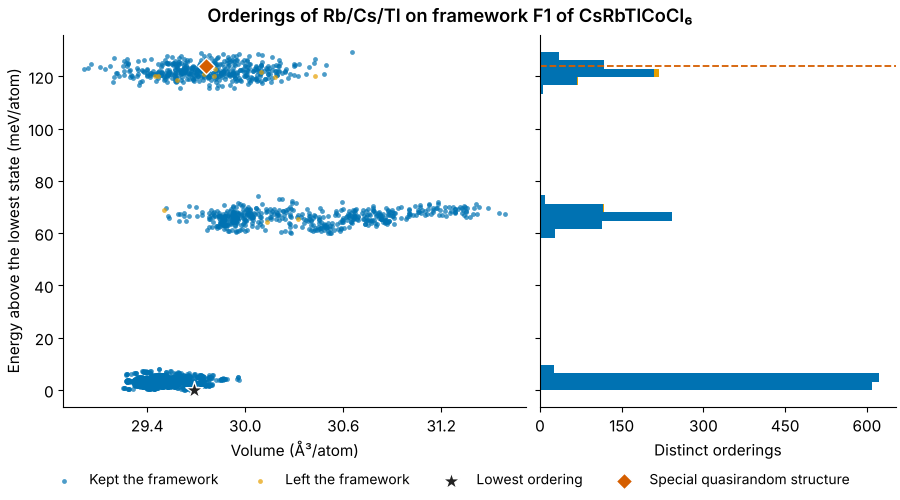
A sample of 2,213 orderings of Rb/Cs/Tl in the 40-atom cell of framework F1, weighted towards low energies, lies from 0.0 to +129.5 meV/atom once relaxed. The special quasirandom structure lies at +124.0. In 12 the atoms left the framework.
